# Work function: Ho2Re3H18, polymorph S1

The slabs' levels are VASP's, in r²SCAN+rVV10.

The nominal charges in Ho2Re3H18 are Ho +3, Re +4 and H -1.

## Set-up

The slabs are cut from polymorph S1, as DFT relaxed it. The slabs are those of the surface energies, with the same indices.

As it is calculated here, without spin or U, the crystal is a metal, so it has a work function and no band edges. That is the energy from the Fermi level to the vacuum just outside a face.

## The (001) face

The slab has 46 atoms in 1 repeat of the crystal, and as cut is 9.8 Å thick. No thicker one was run in DFT.

This is VASP's electrostatic energy of an electron, averaged over planes, on the slab's own zero. Each pair is a height above the slab's middle in Å and the energy in eV.

```
−12.08 3.716; −11.58 3.716; −11.08 3.716; −10.58 3.716; −10.08 3.716; −9.58 3.716; −9.08 3.716; −8.58 3.715; −8.08 3.715; −7.58 3.715; −7.08 3.714; −6.58 3.710; −6.08 3.691; −5.58 3.597; −5.08 3.157; −4.58 2.251; −4.08 −0.010; −3.58 −4.607; −3.08 −6.846; −2.58 −7.140; −2.08 −8.015; −1.58 −7.487; −1.08 −7.153; −0.58 −6.321; −0.08 −2.614; 0.42 −0.632; 0.92 −3.625; 1.42 −6.973; 1.92 −7.131; 2.42 −8.081; 2.92 −8.973; 3.42 −8.948; 3.92 −7.240; 4.42 −2.563; 4.92 0.924; 5.42 2.101; 5.92 2.824; 6.42 3.021; 6.92 3.063; 7.42 3.073; 7.92 3.075; 8.42 3.076; 8.92 3.077; 9.42 3.078; 9.92 3.078; 10.42 3.078; 10.92 3.078; 11.42 3.078; 11.92 3.079
```

The vacuum level, read 1.5 Å from the cell's edge, is 3.716 eV below the slab and 3.078 above it. It changes by 0.000 eV over the next 0.7 Å inward.

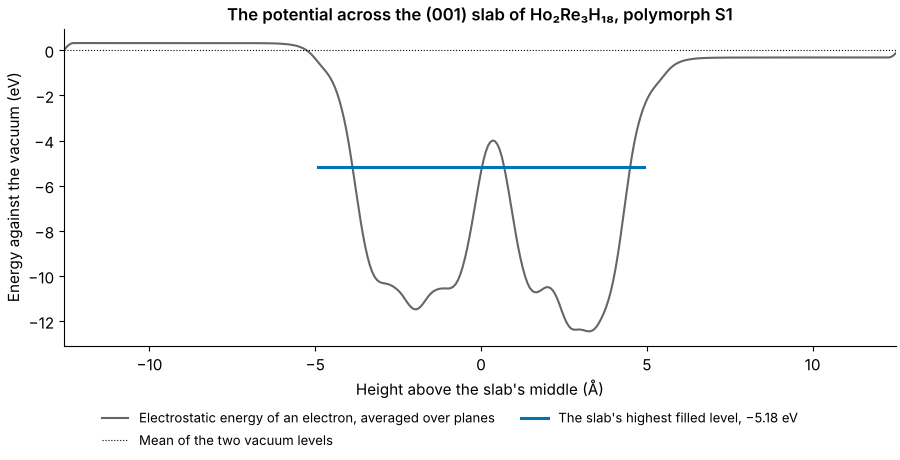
The potential across the (001) slab in r²SCAN+rVV10, with the slab's own highest filled level. The step at the cell's edge is the dipole correction.

At each point of the relaxation the driver returned the mean vacuum level and the Fermi level, in eV.

| Point | Vacuum | Fermi level | Difference |
| --- | --- | --- | --- |
| 1 | 3.445 | −1.677 | 5.122 |
| 2 | 3.406 | −1.590 | 4.996 |
| 3 | 3.409 | −1.504 | 4.913 |
| 4 | 3.412 | −1.586 | 4.998 |
| 5 | 3.397 | −1.585 | 4.982 |
| 6 | 3.399 | −1.580 | 4.979 |
| 7 | 3.397 | −1.592 | 4.989 |
| 8 | 3.398 | −1.606 | 5.004 |

```
 E-fermi :  -1.5917     XC(G=0):  -4.6504     alpha+bet : -4.0271

 k-point    20 :       0.5000    0.5000    0.0000
  band No.  band energies     occupation 
     79      -2.4254      2.00000
     80      -2.1496      2.00000
     81      -1.7808      1.99251
     82      -1.1901      0.00000
     83      -0.4463      0.00000
     84       0.0146      0.00000

 k-point     1 :       0.0000    0.0000    0.0000
  band No.  band energies     occupation 
     79      -2.4614      2.00000
     80      -2.1611      2.00000
     81      -1.9431      2.00000
     82      -1.4070      0.00898
     83      -0.4189      0.00000
     84      -0.0784      0.00000
```

The slab's highest filled level is −1.781 eV, so its work function is 5.50 and 4.86 eV below and above.

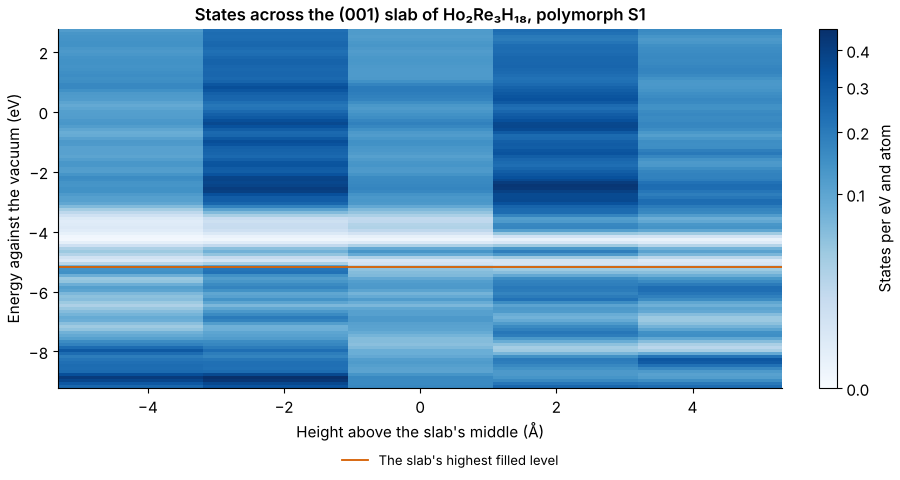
The density of states in slices across the (001) slab in r²SCAN+rVV10, counting only what lies within the atoms' spheres, with each atom shared between its two nearest slices. It comes from a 6×6×1 mesh with each level broadened by a Gaussian of 0.1 eV, so edges are blurred and a wide band can show false dips. The colour scale is stretched at its low end, so that faint states show.

## The (100) face

The slab has 92 atoms in 2 repeats of the crystal, and as cut is 9.6 Å thick. No thicker one was run in DFT.

This is VASP's electrostatic energy of an electron, averaged over planes, on the slab's own zero. Each pair is a height above the slab's middle in Å and the energy in eV.

```
−11.95 2.977; −11.45 2.977; −10.95 2.978; −10.45 2.979; −9.95 2.980; −9.45 2.981; −8.95 2.982; −8.45 2.983; −7.95 2.982; −7.45 2.980; −6.95 2.971; −6.45 2.942; −5.95 2.828; −5.45 2.343; −4.95 0.511; −4.45 −1.191; −3.95 −4.318; −3.45 −6.574; −2.95 −6.647; −2.45 −5.819; −1.95 −6.755; −1.45 −5.678; −0.95 −3.223; −0.45 −2.044; 0.05 −1.667; 0.55 −2.110; 1.05 −3.754; 1.55 −5.958; 2.05 −6.680; 2.55 −5.765; 3.05 −6.846; 3.55 −6.315; 4.05 −3.625; 4.55 −0.955; 5.05 0.964; 5.55 2.492; 6.05 2.862; 6.55 2.951; 7.05 2.974; 7.55 2.980; 8.05 2.983; 8.55 2.983; 9.05 2.982; 9.55 2.981; 10.05 2.980; 10.55 2.979; 11.05 2.978; 11.55 2.977; 12.05 2.977
```

The vacuum level, read 1.5 Å from the cell's edge, is 2.978 eV. It changes by 0.002 eV over the next 0.7 Å inward.

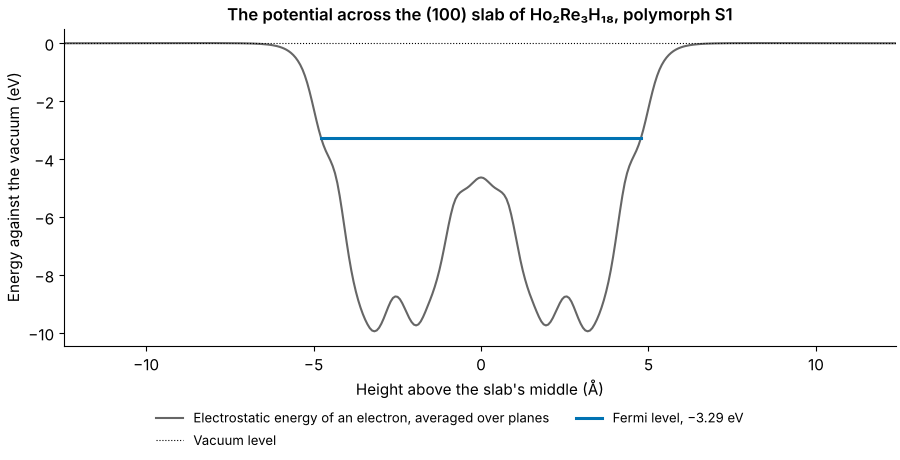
The potential across the (100) slab in r²SCAN+rVV10, with its Fermi level.

At each point of the relaxation the driver returned the mean vacuum level and the Fermi level, in eV.

| Point | Vacuum | Fermi level | Difference |
| --- | --- | --- | --- |
| 1 | 2.895 | −0.154 | 3.049 |
| 2 | 2.991 | −0.342 | 3.333 |
| 3 | 2.978 | −0.308 | 3.286 |

```
 E-fermi :  -0.3083     XC(G=0):  -5.0826     alpha+bet : -4.3823
```

The slab's Fermi level is −0.308 eV, so its work function is 3.29 eV.

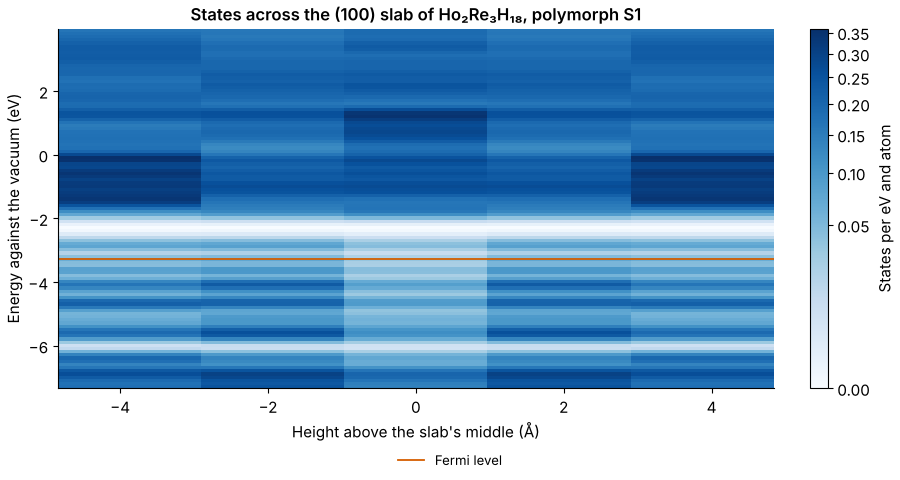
The density of states in slices across the (100) slab in r²SCAN+rVV10, counting only what lies within the atoms' spheres, with each atom shared between its two nearest slices. It comes from a 5×4×1 mesh with each level broadened by a Gaussian of 0.1 eV, so edges are blurred and a wide band can show false dips. The colour scale is stretched at its low end, so that faint states show.

To test the mesh, the starting geometry of (001) is run on 6×6×1 and on 8×8×1. The Fermi level and the planar averages, on each in turn:

```
 E-fermi :  -1.6772     XC(G=0):  -4.6588     alpha+bet : -4.0278

−11.08 3.733; −9.58 3.733; −8.08 3.733; −6.58 3.728; −5.08 3.100; −3.58 −4.619; −2.08 −8.156; −0.58 −6.383; 0.92 −3.523; 2.42 −8.003; 3.92 −7.072; 5.42 2.253; 6.92 3.149; 8.42 3.160; 9.92 3.159; 11.42 3.158

 E-fermi :  -1.6766     XC(G=0):  -4.6611     alpha+bet : -4.0278

−11.08 3.733; −9.58 3.734; −8.08 3.734; −6.58 3.728; −5.08 3.101; −3.58 −4.618; −2.08 −8.156; −0.58 −6.382; 0.92 −3.522; 2.42 −8.002; 3.92 −7.072; 5.42 2.254; 6.92 3.149; 8.42 3.159; 9.92 3.156; 11.42 3.154
```

The work function is 3.446 − (−1.677) = 5.123 eV on the first, and 3.444 − (−1.677) = 5.121 on the second.

## Result and limits

In r²SCAN+rVV10 the work function is 5.50 and 4.86 eV on the two sides of (001) and 3.29 eV on (100). On (001) a finer mesh changes it by 0.00 eV. Where a face was relaxed in DFT, its error bar adds that to its last step's change in quadrature, and leaves out the slab's thickness and the functional. The faces are clean and in vacuum. Water, adsorbates or another termination add dipoles, which would move these levels. Spin–orbit coupling is left out. The 4f shell of Ho is frozen in the core.

Further known sources of error: the slab's atoms that were held still.
